# The orderings of Sn5PbCO4 on framework F3

The nominal charges in Sn5PbCO4 are Sn +2, Pb +2, C -4 and O -2. This lists ways in which its elements can be arranged on one framework, each relaxed, atoms and cell together. These energies come from a learned interatomic potential, not from DFT, and are for static structures at zero pressure.

Framework F3 was taken from state S47. In its cell of 44 atoms, Sn and Pb share sites, which gives 10626 arrangements. With the shared sites taken as alike it has space group P1, and 1 symmetry operations map the cell on itself. 1194 distinct ones were relaxed. A lattice cluster expansion proposed most of them, by importance sampling, but every energy is the potential's own.

The mean cell, in Å and degrees: a 7.807, b 8.360, c 14.431, α 97.0, β 100.2, γ 92.1
Its other atoms, in fractional coordinates:
C 0.715 0.310 0.950
C 0.752 0.784 0.038
C 0.229 0.829 0.016
C 0.136 0.350 0.022
O 0.994 0.016 0.830
O 0.625 0.422 0.987
O 0.597 0.757 0.989
O 0.192 0.761 0.929
O 0.796 0.710 0.111
O 0.775 0.196 0.994
O 0.803 0.662 0.856
O 0.533 0.229 0.132
O 0.039 0.474 0.012
O 0.258 0.989 0.022
O 0.207 0.293 0.955
O 0.735 0.323 0.865
O 0.155 0.300 0.104
O 0.242 0.765 0.089
O 0.861 0.884 0.016
O 0.822 0.427 0.175
The shared sites:
1 0.059 0.935 0.351
2 0.410 0.750 0.658
3 0.798 0.174 0.150
4 0.321 0.115 0.167
5 0.029 0.540 0.860
6 0.560 0.559 0.862
7 0.131 0.353 0.363
8 0.694 0.906 0.567
9 0.411 0.134 0.451
10 0.624 0.871 0.350
11 0.135 0.978 0.569
12 0.481 0.177 0.668
13 0.562 0.431 0.365
14 0.920 0.198 0.688
15 0.034 0.589 0.170
16 0.566 0.494 0.133
17 0.764 0.933 0.867
18 0.253 0.045 0.877
19 0.845 0.196 0.454
20 0.981 0.688 0.653
21 0.909 0.636 0.437
22 0.338 0.693 0.442
23 0.643 0.465 0.581
24 0.193 0.407 0.580

Each line gives the elements on the shared sites in that order, the space group before relaxing if it isn't P1, the number of arrangements that symmetry makes the same as this one, the relaxed volume in Å³/atom, and the energy in meV per atom above the lowest state of Sn5PbCO4 that the search found. These are the 100 lowest of the 1194, in no order.

Sn Sn Sn Sn Sn Sn Sn Sn Sn Pb Sn Sn Sn Pb Sn Sn Sn Sn Sn Sn Sn Sn Pb Pb, ×1, 20.82, +7.8
Pb Sn Sn Sn Sn Sn Pb Sn Sn Pb Sn Sn Sn Pb Sn Sn Sn Sn Sn Sn Sn Sn Sn Sn, ×1, 20.91, +6.2
Sn Pb Sn Sn Sn Sn Pb Sn Sn Pb Sn Pb Sn Sn Sn Sn Sn Sn Sn Sn Sn Sn Sn Sn, ×1, 21.01, +8.1
Sn Sn Sn Sn Sn Sn Sn Sn Sn Pb Sn Pb Sn Pb Sn Sn Sn Sn Sn Sn Pb Sn Sn Sn, ×1, 20.84, +6.9
Sn Pb Sn Sn Sn Sn Sn Sn Sn Sn Sn Pb Pb Pb Sn Sn Sn Sn Sn Sn Sn Sn Sn Sn, ×1, 21.01, +7.4
Pb Sn Sn Sn Sn Sn Sn Sn Sn Sn Sn Pb Pb Pb Sn Sn Sn Sn Sn Sn Sn Sn Sn Sn, ×1, 20.96, +6.4
Pb Pb Sn Sn Sn Sn Sn Sn Sn Sn Sn Pb Sn Pb Sn Sn Sn Sn Sn Sn Sn Sn Sn Sn, ×1, 20.92, +5.6
Sn Sn Sn Sn Sn Sn Pb Sn Sn Pb Sn Sn Pb Pb Sn Sn Sn Sn Sn Sn Sn Sn Sn Sn, ×1, 20.98, +7.6
Sn Pb Sn Sn Sn Sn Pb Sn Sn Pb Sn Sn Sn Pb Sn Sn Sn Sn Sn Sn Sn Sn Sn Sn, ×1, 20.93, +7.0
Sn Sn Sn Sn Sn Sn Sn Sn Pb Pb Sn Pb Sn Pb Sn Sn Sn Sn Sn Sn Sn Sn Sn Sn, ×1, 20.89, +8.0
Pb Sn Sn Sn Sn Sn Sn Sn Sn Sn Sn Sn Sn Pb Sn Sn Sn Sn Sn Pb Sn Sn Sn Pb, ×1, 20.91, +7.8
Pb Sn Sn Sn Sn Sn Pb Sn Sn Pb Sn Pb Sn Sn Sn Sn Sn Sn Sn Sn Sn Sn Sn Sn, ×1, 20.97, +7.3
Pb Pb Sn Sn Sn Sn Pb Sn Sn Sn Sn Sn Sn Pb Sn Sn Sn Sn Sn Sn Sn Sn Sn Sn, ×1, 20.98, +7.2
Pb Sn Sn Sn Sn Sn Pb Sn Sn Sn Sn Sn Pb Pb Sn Sn Sn Sn Sn Sn Sn Sn Sn Sn, ×1, 21.02, +7.9
Pb Sn Sn Sn Sn Sn Sn Sn Pb Sn Sn Pb Sn Pb Sn Sn Sn Sn Sn Sn Sn Sn Sn Sn, ×1, 20.93, +8.2
Sn Sn Sn Sn Sn Sn Sn Sn Sn Pb Sn Sn Sn Pb Sn Sn Sn Sn Sn Pb Sn Sn Sn Pb, ×1, 20.87, +7.3
Pb Sn Sn Sn Sn Sn Sn Sn Sn Pb Sn Sn Sn Pb Sn Sn Sn Sn Pb Sn Sn Sn Sn Sn, ×1, 20.85, +6.9
Sn Pb Sn Sn Sn Sn Sn Sn Sn Pb Sn Pb Sn Pb Sn Sn Sn Sn Sn Sn Sn Sn Sn Sn, ×1, 20.87, +5.4
Sn Sn Sn Sn Sn Sn Sn Sn Sn Pb Sn Pb Pb Pb Sn Sn Sn Sn Sn Sn Sn Sn Sn Sn, ×1, 20.93, +6.2
Sn Sn Sn Sn Sn Sn Sn Sn Sn Sn Sn Pb Sn Pb Sn Sn Sn Sn Sn Pb Sn Sn Pb Sn, ×1, 20.89, +7.5
Pb Sn Sn Sn Sn Sn Sn Sn Sn Sn Sn Pb Sn Pb Sn Sn Sn Sn Sn Sn Pb Sn Sn Sn, ×1, 20.88, +7.1
Pb Sn Sn Sn Sn Sn Sn Sn Sn Pb Sn Pb Sn Pb Sn Sn Sn Sn Sn Sn Sn Sn Sn Sn, ×1, 20.84, +4.4
Sn Sn Sn Sn Sn Sn Sn Pb Sn Pb Sn Pb Sn Pb Sn Sn Sn Sn Sn Sn Sn Sn Sn Sn, ×1, 20.87, +7.8
Pb Sn Sn Sn Sn Sn Sn Sn Sn Sn Sn Sn Sn Pb Sn Sn Sn Sn Sn Sn Sn Sn Pb Pb, ×1, 20.85, +8.0
Pb Sn Sn Sn Sn Sn Sn Sn Sn Pb Sn Pb Sn Sn Sn Sn Sn Sn Pb Sn Sn Sn Sn Sn, ×1, 20.78, +8.1
Sn Pb Sn Sn Sn Sn Sn Sn Sn Pb Sn Sn Sn Pb Sn Sn Sn Sn Pb Sn Sn Sn Sn Sn, ×1, 20.90, +8.1
Pb Sn Sn Sn Sn Sn Sn Sn Sn Pb Sn Sn Sn Sn Sn Sn Sn Sn Sn Sn Sn Sn Pb Pb, ×1, 20.72, +8.2
Pb Sn Sn Sn Sn Sn Sn Sn Sn Sn Sn Pb Sn Pb Sn Sn Sn Sn Pb Sn Sn Sn Sn Sn, ×1, 20.90, +7.4
Pb Sn Sn Sn Sn Sn Sn Sn Sn Pb Sn Pb Sn Sn Sn Sn Sn Sn Sn Sn Pb Sn Sn Sn, ×1, 20.90, +8.1
Sn Sn Sn Sn Sn Sn Sn Sn Sn Pb Sn Sn Sn Pb Sn Sn Sn Sn Sn Pb Sn Sn Pb Sn, ×1, 20.86, +7.5
Sn Pb Sn Sn Sn Sn Sn Sn Sn Pb Sn Sn Sn Pb Sn Sn Sn Sn Sn Sn Pb Sn Sn Sn, ×1, 20.87, +8.1
Pb Sn Sn Sn Sn Sn Sn Sn Sn Pb Sn Sn Sn Pb Sn Sn Sn Sn Sn Sn Pb Sn Sn Sn, ×1, 20.84, +7.1
Pb Pb Sn Sn Sn Sn Sn Sn Sn Sn Sn Sn Pb Pb Sn Sn Sn Sn Sn Sn Sn Sn Sn Sn, ×1, 21.01, +7.4
Sn Sn Sn Sn Sn Sn Sn Sn Sn Pb Sn Pb Sn Sn Sn Sn Sn Sn Sn Pb Sn Sn Pb Sn, ×1, 20.91, +8.3
Sn Sn Sn Sn Sn Sn Pb Sn Sn Pb Sn Pb Sn Pb Sn Sn Sn Sn Sn Sn Sn Sn Sn Sn, ×1, 20.89, +5.9
Pb Sn Sn Sn Sn Sn Pb Sn Sn Sn Sn Pb Sn Pb Sn Sn Sn Sn Sn Sn Sn Sn Sn Sn, ×1, 20.94, +6.2
Sn Sn Sn Sn Sn Sn Sn Sn Sn Sn Sn Pb Sn Pb Sn Sn Sn Sn Sn Sn Sn Sn Pb Pb, ×1, 20.84, +8.1
Pb Sn Sn Sn Sn Sn Sn Sn Sn Pb Sn Pb Pb Sn Sn Sn Sn Sn Sn Sn Sn Sn Sn Sn, ×1, 20.99, +7.5
Pb Pb Sn Sn Sn Sn Sn Sn Sn Pb Sn Pb Sn Sn Sn Sn Sn Sn Sn Sn Sn Sn Sn Sn, ×1, 20.96, +6.6
Sn Pb Sn Sn Sn Sn Sn Sn Sn Pb Sn Sn Pb Pb Sn Sn Sn Sn Sn Sn Sn Sn Sn Sn, ×1, 20.97, +7.1
Pb Sn Sn Sn Sn Sn Sn Sn Sn Sn Sn Sn Sn Pb Sn Sn Sn Sn Sn Pb Sn Sn Pb Sn, ×1, 20.91, +7.7
Sn Pb Sn Sn Sn Sn Sn Sn Sn Pb Sn Pb Pb Sn Sn Sn Sn Sn Sn Sn Sn Sn Sn Sn, ×1, 21.04, +8.3
Pb Sn Sn Sn Sn Sn Sn Sn Sn Pb Sn Sn Pb Pb Sn Sn Sn Sn Sn Sn Sn Sn Sn Sn, ×1, 20.93, +6.3
Pb Pb Sn Sn Sn Sn Sn Sn Sn Pb Sn Sn Sn Pb Sn Sn Sn Sn Sn Sn Sn Sn Sn Sn, ×1, 20.88, +5.5
Sn Sn Sn Sn Sn Sn Sn Sn Sn Pb Sn Pb Sn Pb Sn Sn Sn Sn Pb Sn Sn Sn Sn Sn, ×1, 20.86, +7.2
Sn Sn Sn Sn Sn Sn Pb Sn Sn Sn Sn Pb Pb Pb Sn Sn Sn Sn Sn Sn Sn Sn Sn Sn, ×1, 21.02, +7.8
Sn Pb Sn Sn Sn Sn Pb Sn Sn Sn Sn Pb Sn Pb Sn Sn Sn Sn Sn Sn Sn Sn Sn Sn, ×1, 20.98, +7.2
Sn Sn Sn Sn Sn Sn Sn Sn Sn Pb Sn Sn Pb Pb Sn Sn Sn Sn Sn Sn Sn Sn Sn Pb, ×1, 20.91, +8.3
Sn Pb Sn Sn Sn Sn Sn Sn Sn Pb Sn Sn Sn Pb Sn Sn Sn Sn Sn Sn Sn Sn Sn Pb, ×1, 20.85, +7.2
Pb Sn Sn Sn Sn Sn Pb Sn Sn Sn Sn Sn Sn Pb Sn Sn Sn Sn Sn Pb Sn Sn Sn Sn, ×1, 20.99, +7.4
Pb Sn Sn Sn Sn Sn Sn Sn Sn Pb Sn Pb Sn Sn Sn Sn Sn Sn Sn Sn Sn Sn Sn Pb, ×1, 20.74, +7.5
Pb Pb Sn Sn Sn Sn Sn Sn Sn Pb Sn Sn Sn Sn Sn Sn Sn Sn Sn Pb Sn Sn Sn Sn, ×1, 21.01, +7.3
Sn Sn Sn Sn Sn Sn Sn Sn Sn Sn Sn Pb Pb Pb Sn Sn Sn Sn Sn Sn Sn Sn Pb Sn, ×1, 20.94, +7.6
Sn Pb Sn Sn Sn Sn Sn Sn Sn Sn Sn Pb Sn Pb Sn Sn Sn Sn Sn Sn Sn Sn Pb Sn, ×1, 20.88, +7.5
Pb Sn Sn Sn Sn Sn Sn Sn Sn Pb Sn Sn Pb Sn Sn Sn Sn Sn Sn Pb Sn Sn Sn Sn, ×1, 21.03, +8.3
Pb Sn Sn Sn Sn Sn Sn Sn Sn Sn Sn Pb Sn Pb Sn Sn Sn Sn Sn Sn Sn Pb Sn Sn, ×1, 20.89, +7.4
Sn Sn Sn Sn Sn Sn Sn Sn Sn Sn Sn Pb Sn Pb Sn Sn Sn Sn Sn Pb Pb Sn Sn Sn, ×1, 20.93, +8.0
Sn Sn Sn Sn Sn Sn Sn Sn Sn Pb Sn Pb Sn Pb Sn Sn Sn Sn Sn Pb Sn Sn Sn Sn, ×1, 20.88, +5.5
Pb Sn Sn Sn Sn Sn Sn Sn Sn Sn Sn Pb Sn Pb Sn Sn Sn Sn Sn Sn Sn Sn Pb Sn, ×1, 20.85, +6.2
Pb Sn Sn Sn Sn Sn Sn Sn Sn Pb Sn Sn Sn Pb Sn Sn Sn Sn Sn Sn Sn Sn Sn Pb, ×1, 20.83, +6.5
Sn Pb Sn Sn Sn Sn Pb Sn Sn Sn Sn Sn Sn Pb Sn Sn Sn Sn Sn Pb Sn Sn Sn Sn, ×1, 21.03, +8.2
Pb Sn Sn Sn Sn Sn Pb Sn Sn Sn Sn Sn Sn Pb Sn Sn Sn Sn Sn Sn Sn Sn Pb Sn, ×1, 20.92, +8.3
Sn Sn Sn Sn Sn Sn Pb Sn Sn Pb Sn Pb Sn Sn Sn Sn Sn Sn Sn Pb Sn Sn Sn Sn, ×1, 20.99, +7.8
Sn Sn Sn Sn Sn Sn Sn Sn Sn Pb Sn Pb Sn Pb Sn Sn Sn Sn Sn Sn Sn Sn Pb Sn, ×1, 20.80, +6.2
Sn Sn Sn Sn Sn Sn Sn Sn Sn Sn Sn Pb Pb Pb Sn Sn Sn Sn Sn Pb Sn Sn Sn Sn, ×1, 21.00, +7.4
Sn Pb Sn Sn Sn Sn Sn Sn Sn Sn Sn Pb Sn Pb Sn Sn Sn Sn Sn Pb Sn Sn Sn Sn, ×1, 20.96, +6.7
Sn Sn Sn Sn Sn Sn Sn Sn Sn Pb Sn Pb Sn Pb Sn Sn Sn Sn Sn Sn Sn Pb Sn Sn, ×1, 20.85, +7.1
Pb Sn Sn Sn Sn Sn Sn Sn Sn Sn Sn Pb Sn Pb Sn Sn Sn Sn Sn Pb Sn Sn Sn Sn, ×1, 20.93, +5.8
Pb Pb Sn Sn Sn Sn Sn Sn Sn Sn Sn Sn Sn Pb Sn Sn Sn Sn Sn Sn Sn Sn Sn Pb, ×1, 20.90, +7.6
Sn Sn Sn Sn Sn Sn Pb Sn Sn Pb Sn Sn Sn Pb Sn Sn Sn Sn Sn Pb Sn Sn Sn Sn, ×1, 20.96, +7.1
Pb Pb Sn Sn Sn Sn Sn Sn Sn Pb Sn Sn Sn Sn Sn Sn Sn Sn Sn Sn Sn Sn Sn Pb, ×1, 20.77, +8.2
Sn Sn Sn Sn Sn Sn Sn Sn Sn Pb Sn Pb Sn Pb Sn Sn Sn Sn Sn Sn Sn Sn Sn Pb, ×1, 20.82, +6.5
Sn Sn Sn Sn Sn Sn Sn Sn Sn Pb Sn Sn Pb Pb Sn Sn Sn Sn Sn Pb Sn Sn Sn Sn, ×1, 20.98, +7.2
Sn Pb Sn Sn Sn Sn Sn Sn Sn Pb Sn Sn Sn Pb Sn Sn Sn Sn Sn Pb Sn Sn Sn Sn, ×1, 20.93, +6.3
Pb Pb Sn Sn Sn Sn Sn Sn Sn Sn Sn Sn Sn Pb Sn Sn Sn Sn Sn Sn Sn Pb Sn Sn, ×1, 20.92, +8.0
Pb Sn Sn Sn Sn Sn Pb Sn Sn Sn Sn Sn Sn Pb Sn Sn Sn Sn Sn Sn Sn Sn Sn Pb, ×1, 20.93, +8.0
Pb Sn Sn Sn Sn Sn Sn Sn Sn Pb Sn Pb Sn Sn Sn Sn Sn Sn Sn Pb Sn Sn Sn Sn, ×1, 20.94, +6.4
Pb Sn Sn Sn Sn Sn Sn Sn Sn Sn Sn Sn Sn Pb Sn Sn Sn Sn Sn Pb Pb Sn Sn Sn, ×1, 20.93, +8.0
Pb Sn Sn Sn Sn Sn Sn Sn Sn Pb Sn Sn Sn Pb Sn Sn Sn Sn Sn Pb Sn Sn Sn Sn, ×1, 20.89, +5.7
Pb Pb Sn Sn Sn Sn Sn Sn Sn Sn Sn Sn Sn Pb Sn Sn Sn Sn Sn Sn Sn Sn Pb Sn, ×1, 20.89, +7.6
Sn Sn Sn Sn Sn Sn Sn Sn Sn Pb Sn Pb Pb Sn Sn Sn Sn Sn Sn Pb Sn Sn Sn Sn, ×1, 21.01, +7.9
Sn Pb Sn Sn Sn Sn Sn Sn Sn Pb Sn Pb Sn Sn Sn Sn Sn Sn Sn Pb Sn Sn Sn Sn, ×1, 20.98, +7.1
Pb Sn Sn Sn Sn Sn Sn Sn Sn Sn Sn Sn Pb Pb Sn Sn Sn Sn Sn Sn Sn Sn Pb Sn, ×1, 20.94, +7.8
Sn Sn Sn Sn Sn Sn Pb Sn Sn Sn Sn Pb Sn Pb Sn Sn Sn Sn Sn Pb Sn Sn Sn Sn, ×1, 20.98, +7.2
Sn Pb Sn Sn Sn Sn Sn Sn Sn Sn Sn Pb Sn Pb Sn Sn Sn Sn Sn Sn Sn Sn Sn Pb, ×1, 20.90, +7.7
Sn Sn Sn Sn Sn Sn Sn Sn Sn Pb Sn Sn Sn Pb Sn Sn Sn Sn Sn Pb Pb Sn Sn Sn, ×1, 20.89, +7.7
Pb Sn Sn Sn Sn Sn Sn Sn Sn Pb Sn Pb Sn Sn Sn Sn Sn Sn Sn Sn Sn Sn Pb Sn, ×1, 20.71, +7.4
Sn Sn Sn Sn Sn Sn Sn Sn Sn Pb Sn Sn Pb Pb Sn Sn Sn Sn Sn Sn Sn Sn Pb Sn, ×1, 20.91, +7.6
Pb Pb Sn Sn Sn Sn Sn Sn Sn Sn Sn Pb Sn Sn Sn Sn Sn Sn Sn Pb Sn Sn Sn Sn, ×1, 21.02, +7.4
Pb Sn Sn Sn Sn Sn Sn Sn Sn Sn Sn Pb Pb Sn Sn Sn Sn Sn Sn Pb Sn Sn Sn Sn, ×1, 21.05, +8.3
Sn Pb Sn Sn Sn Sn Sn Sn Sn Pb Sn Sn Sn Pb Sn Sn Sn Sn Sn Sn Sn Sn Pb Sn, ×1, 20.84, +7.4
Pb Sn Sn Sn Sn Sn Sn Sn Sn Pb Sn Sn Sn Pb Sn Sn Sn Sn Sn Sn Sn Pb Sn Sn, ×1, 20.85, +7.4
Pb Pb Sn Sn Sn Sn Sn Sn Sn Sn Sn Sn Sn Pb Sn Sn Sn Sn Sn Pb Sn Sn Sn Sn, ×1, 20.97, +6.7
Pb Sn Sn Sn Sn Sn Sn Sn Sn Sn Sn Sn Pb Pb Sn Sn Sn Sn Sn Pb Sn Sn Sn Sn, ×1, 21.01, +7.5
Sn Pb Sn Sn Sn Sn Sn Sn Sn Pb Sn Sn Sn Pb Sn Sn Sn Sn Sn Sn Sn Pb Sn Sn, ×1, 20.87, +7.5
Pb Sn Sn Sn Sn Sn Sn Sn Sn Pb Sn Sn Sn Pb Sn Sn Sn Sn Sn Sn Sn Sn Pb Sn, ×1, 20.83, +6.4
Sn Sn Sn Sn Sn Sn Pb Sn Sn Pb Sn Sn Sn Pb Sn Sn Sn Sn Sn Sn Sn Sn Sn Pb, ×1, 20.89, +7.6
Pb Sn Sn Sn Sn Sn Pb Sn Sn Pb Sn Sn Sn Sn Sn Sn Sn Sn Sn Pb Sn Sn Sn Sn, ×1, 21.03, +8.3
Sn Sn Sn Sn Sn Sn Pb Sn Sn Sn Sn Pb Sn Pb Sn Sn Sn Sn Sn Sn Sn Sn Pb Sn, ×1, 20.90, +8.0
Pb Sn Sn Sn Sn Sn Sn Sn Sn Sn Sn Pb Sn Pb Sn Sn Sn Sn Sn Sn Sn Sn Sn Pb, ×1, 20.86, +6.8

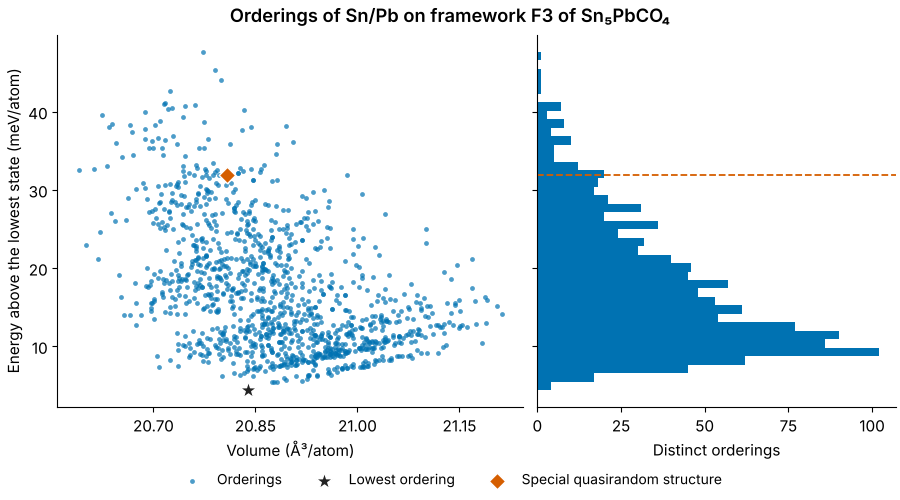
A sample of 1,194 orderings of Sn/Pb in the 44-atom cell of framework F3, weighted towards low energies, lies from +4.4 to +47.7 meV/atom once relaxed. The special quasirandom structure lies at +31.9.
